# The orderings of La2CeZn3Pb3Br21 on framework F4

The nominal charges in La2CeZn3Pb3Br21 are La +3, Ce +3, Zn +2, Pb +2 and Br -1. This lists ways in which its elements can be arranged on one framework, each relaxed, atoms and cell together. These energies come from a learned interatomic potential, not from DFT, and are for static structures at zero pressure.

Framework F4 was taken from state S3608. In its cell of 60 atoms, La and Ce share sites, which gives 15 arrangements. With the shared sites taken as alike it has space group P1, and 2 symmetry operations map the cell on itself. Symmetry leaves 9 distinct ones, and all were relaxed.

The mean cell, in Å and degrees: a 8.044, b 11.939, c 21.723, α 80.6, β 82.1, γ 85.5
Its other atoms, in fractional coordinates:
Zn 0.937 0.783 0.983
Zn 0.350 0.341 0.253
Zn 0.013 0.104 0.455
Zn 0.437 0.283 0.982
Zn 0.850 0.840 0.253
Zn 0.512 0.603 0.455
Pb 0.018 0.513 0.881
Pb 0.341 0.840 0.584
Pb 0.855 0.238 0.238
Pb 0.518 0.013 0.881
Pb 0.841 0.339 0.584
Pb 0.355 0.738 0.238
Br 0.295 0.059 0.392
Br 0.011 0.781 0.870
Br 0.087 0.820 0.690
Br 0.533 0.352 0.332
Br 0.806 0.537 0.785
Br 0.805 0.601 0.014
Br 0.758 0.460 0.185
Br 0.495 0.179 0.212
Br 0.024 0.896 0.511
Br 0.305 0.082 0.577
Br 0.174 0.758 0.040
Br 0.069 0.350 0.302
Br 0.862 0.005 0.167
Br 0.590 0.808 0.673
Br 0.252 0.617 0.544
Br 0.799 0.100 0.383
Br 0.613 0.792 0.466
Br 0.303 0.545 0.791
Br 0.285 0.466 0.987
Br 0.104 0.278 0.128
Br 0.028 0.269 0.883
Br 0.794 0.558 0.392
Br 0.511 0.281 0.870
Br 0.587 0.320 0.690
Br 0.033 0.853 0.332
Br 0.306 0.036 0.785
Br 0.305 0.101 0.013
Br 0.258 0.960 0.185
Br 0.995 0.679 0.211
Br 0.524 0.395 0.511
Br 0.805 0.582 0.578
Br 0.674 0.258 0.040
Br 0.569 0.849 0.302
Br 0.361 0.505 0.167
Br 0.090 0.308 0.673
Br 0.751 0.118 0.544
Br 0.299 0.600 0.383
Br 0.114 0.292 0.466
Br 0.803 0.045 0.791
Br 0.786 0.966 0.987
Br 0.604 0.778 0.128
Br 0.528 0.769 0.883
The shared sites:
1 0.483 0.190 0.458
2 0.057 0.528 0.105
3 0.333 0.792 0.778
4 0.983 0.690 0.458
5 0.557 0.028 0.105
6 0.833 0.292 0.778

Each line gives the elements on the shared sites in that order, the space group before relaxing if it isn't P1, the number of arrangements that symmetry makes the same as this one, the relaxed volume in Å³/atom, and the energy in meV per atom above the lowest state of La2CeZn3Pb3Br21 that the search found. 

La Ce La Ce La La, ×2, 33.91, +57.3
La Ce La La Ce La, ×1, 33.91, +57.0
La La La Ce La Ce, ×2, 33.94, +56.5
La Ce La La La Ce, ×2, 33.96, +56.3
Ce La La La La Ce, ×2, 33.93, +56.5
La Ce Ce La La La, ×2, 33.92, +56.3
Ce Ce La La La La, ×2, 33.90, +57.3
Ce La La Ce La La, ×1, 33.91, +57.3
La La Ce La La Ce, ×1, 33.95, +55.4

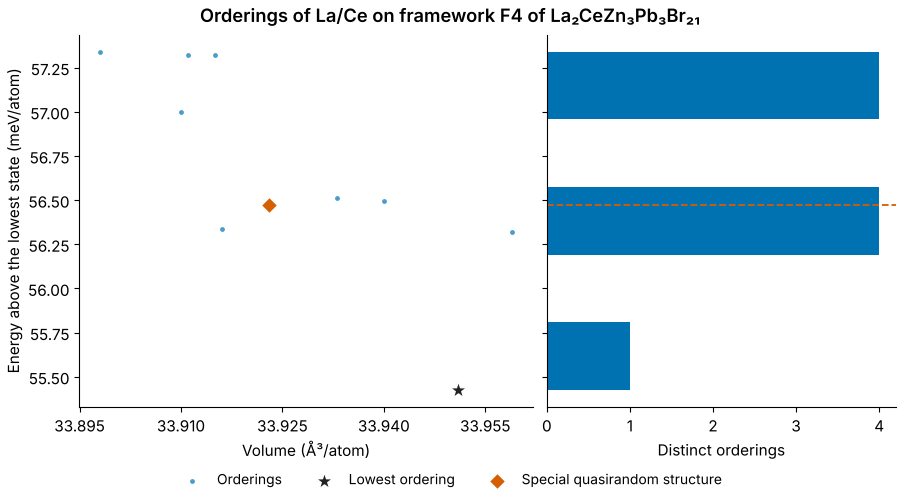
The 9 distinct orderings of La/Ce in the 60-atom cell of framework F4 lie from +55.4 to +57.3 meV/atom once relaxed. The special quasirandom structure lies at +56.5. The mean over all arrangements is +56.7.
